# Adsorption of small molecules: Li18ScAlCrGa2FeP12, polymorph F1

The nominal charges in Li18ScAlCrGa2FeP12 are Li +1, Sc +3, Al +3, Cr +3, Ga +3, Fe +3 and P -3.

## Set-up

The slabs are cut from polymorph F1, in its state F1-1, as DFT relaxed it. Its indices are those of the surface energies.

The adsorption energy is E = E_both − E_slab − E_molecule, which is negative where the molecule binds. It bears on how the crystal takes to air, and on its use as a sensor or a catalyst.

The face is (1 −3 1), on its best cut. It is the upper side of the (131) slab, whose other side differs and isn't searched. It is in a slab of 108 atoms whose surface cell is 10.93 by 16.37 Å at 101.0°, with one molecule in it. The sites are searched in PET-MAD, an open machine-learned potential trained on r²SCAN, with the D3 dispersion correction added. D3 alone treats Cr as Cu and Fe as Cu. In each try the molecule is turned at random, lowered at a random place until it touches, and relaxed together with 41 of the slab's atoms. Those over 4 Å under the top are held. So are the magnetic atoms and their nearest neighbours, out to 1.15 times each one's shortest distance, where PET-OMat had relaxed them, since PET-MAD has no spin. Any binding to them is therefore unsure, in either direction. Water is also started split, as OH and H. A molecule counts as split if its own bonds have changed. After each try the molecule is taken away and the face relaxed again. If that lies over 0.05 eV under the clean face, the molecule has also set off a change of the face, and E_slab is the changed face's energy. A try doesn't count if it gains over 6 eV, if it only swaps an H with the slab, or if the molecule or a piece of it ends over 4.5 Å from the slab.

## The search

PET-MAD returned −496.2118 eV for the clean slab, and the following for the molecules alone.

| Molecule | Energy (eV) | Bonds (Å) |
| --- | --- | --- |
| H₂O | −15.3019 | O–H 0.96, O–H 0.96 |
| CO₂ | −24.7570 | C–O 1.16, C–O 1.16 |
| CO | −16.0395 | O–C 1.13 |
| NH₃ | −20.7768 | N–H 1.01, N–H 1.01, N–H 1.01 |

### H₂O

The contacts are the shortest distance from each of the molecule's elements to the slab, and name the molecule's atom first. The height is its mean above the face's outermost atom.

| Started | Ended | Energy (eV) | E_slab (eV) | Adsorption energy (eV) | Its bonds (Å) | Closest contacts (Å) | Height (Å) | Face's largest move (Å) | Counts |
| --- | --- | --- | --- | --- | --- | --- | --- | --- | --- |
| whole | whole | −512.2434 | −496.2118 | −0.730 | O–H 0.96, O–H 0.98 | O–Li 1.95, H–Li 2.32 | 1.75 | 0.30 | yes |
| split | whole | −512.2194 | −496.2118 | −0.706 | O–H 0.97, O–H 0.97 | O–Li 1.97, H–Li 2.26 | 1.75 | 0.18 | yes |
| whole | whole | −512.2126 | −496.2118 | −0.699 | O–H 0.96, O–H 0.98 | O–Li 1.97, H–Li 2.19 | 1.90 | 0.25 | yes |
| whole | whole | −512.2101 | −496.2118 | −0.696 | O–H 0.96, O–H 0.98 | O–Li 1.97, H–Li 2.15 | 1.87 | 0.25 | yes |
| whole | whole | −512.1884 | −496.2118 | −0.675 | O–H 0.96, O–H 0.97 | O–Li 1.95, H–Li 2.26 | 1.97 | 0.20 | yes |
| whole | whole | −512.1834 | −496.2118 | −0.670 | O–H 0.96, O–H 0.98 | O–Li 1.95, H–Li 2.17 | 1.56 | 0.38 | yes |
| whole | whole | −512.1692 | −496.2118 | −0.655 | O–H 0.96, O–H 0.97 | O–Li 1.95, H–Li 2.32 | 1.83 | 0.26 | yes |
| split | whole | −512.1682 | −496.2118 | −0.655 | O–H 0.96, O–H 0.97 | O–Li 1.95, H–Li 2.19 | 2.00 | 0.21 | yes |
| whole | whole | −512.1640 | −496.2118 | −0.650 | O–H 0.96, O–H 0.97 | O–Li 1.95, H–Li 2.30 | 1.79 | 0.28 | yes |
| whole | whole | −512.1404 | −496.2118 | −0.627 | O–H 0.96, O–H 0.97 | O–Li 1.98, H–Li 2.18 | 1.48 | 0.23 | yes |
| split | whole | −512.1332 | −496.2118 | −0.619 | O–H 0.96, O–H 0.97 | O–Li 1.97, H–Li 2.19 | 1.55 | 0.24 | yes |
| whole | whole | −512.1261 | −496.2118 | −0.612 | O–H 0.96, O–H 0.98 | O–Li 1.95, H–Li 2.18 | 1.82 | 0.33 | yes, though still falling |
| whole | whole | −512.0846 | −496.2118 | −0.571 | O–H 0.96, O–H 0.97 | O–Li 1.94, H–Li 2.30 | 2.00 | 0.19 | yes |
| whole | whole | −512.0782 | −496.2118 | −0.564 | O–H 0.96, O–H 0.96 | O–Li 1.95, H–Li 2.32 | 1.92 | 0.10 | yes |
| whole | whole | −512.0717 | −496.2118 | −0.558 | O–H 0.96, O–H 0.97 | O–Li 1.96, H–Li 2.26 | 2.01 | 0.13 | yes |
| whole | whole | −512.0618 | −496.2118 | −0.548 | O–H 0.96, O–H 0.97 | O–Li 1.96, H–Li 2.30 | 2.00 | 0.21 | yes |
| split | split | −512.0338 | −496.2118 | −0.520 | O–H 0.97 | H–Fe 1.51, O–P 1.86 | 0.83 | 0.21 | yes |
| whole | whole | −511.9199 | −496.2118 | −0.406 | O–H 0.97, O–H 0.97 | O–Ga 2.24, H–Ga 2.45 | 1.78 | 0.13 | yes |
| split | split | −511.8667 | −496.2118 | −0.353 | O–H 0.95 | H–P 1.42, O–Li 1.76 | 0.13 | 2.81 | yes |
| split | split | −511.8453 | −496.2118 | −0.332 | O–H 0.96 | H–P 1.42, O–Ga 1.84 | 1.45 | 0.46 | yes |
| split | split | −511.8402 | −496.2118 | −0.327 | O–H 0.96 | H–P 1.42, O–Ga 1.82 | 1.43 | 0.56 | yes |
| split | split | −511.6490 | −496.2118 | −0.135 | O–H 0.96 | H–P 1.44, O–Li 1.78 | 0.45 | 1.90 | yes |
| split | split | −511.6465 | −496.2118 | −0.133 | O–H 0.96 | H–P 1.43, O–Li 1.95 | 0.00 | 0.73 | yes |
| split | split | −511.5975 | −496.2118 | −0.084 | O–H 0.96 | H–P 1.42, O–Li 1.80 | 0.31 | 1.45 | yes |
| split | split | −511.5269 | −496.2118 | −0.013 | O–H 0.96 | H–P 1.45, O–Li 1.77 | 0.67 | 1.94 | yes |
| split | split | −511.4987 | −496.2118 | 0.015 | O–H 0.96 | H–P 1.43, O–Li 1.79 | 0.43 | 1.39 | yes |
| split | split | −511.4497 | −496.2118 | 0.064 | O–H 0.96 | H–P 1.50, O–Li 1.75 | 0.03 | 2.53 | yes |
| split | split | −510.1998 | −496.2118 | 1.314 | O–H 0.98 | H–Li 1.68, O–P 1.78 | 0.25 | 1.23 | yes |

### CO₂

| Started | Ended | Energy (eV) | E_slab (eV) | Adsorption energy (eV) | Its bonds (Å) | Closest contacts (Å) | Height (Å) | Face's largest move (Å) | Counts |
| --- | --- | --- | --- | --- | --- | --- | --- | --- | --- |
| whole | whole | −521.4970 | −496.2118 | −0.528 | C–O 1.16, C–O 1.16 | O–Li 2.21, C–Li 2.90 | 2.07 | 0.06 | yes |
| whole | whole | −521.4576 | −496.2118 | −0.489 | C–O 1.16, C–O 1.16 | O–Li 2.15, C–Li 2.89 | 2.18 | 0.08 | yes |
| whole | whole | −521.4378 | −496.2118 | −0.469 | C–O 1.16, C–O 1.16 | O–Li 2.22, C–Li 2.87 | 1.95 | 0.05 | yes |
| whole | whole | −521.4360 | −496.2118 | −0.467 | C–O 1.15, C–O 1.16 | O–Li 2.08, C–Li 3.00 | 2.41 | 0.07 | yes |
| whole | whole | −521.4305 | −496.2118 | −0.462 | C–O 1.15, C–O 1.17 | O–Li 2.08, C–Li 2.91 | 2.56 | 0.10 | yes |
| whole | whole | −521.4275 | −496.2118 | −0.459 | C–O 1.16, C–O 1.16 | O–Li 2.23, C–Li 2.92 | 1.98 | 0.07 | yes |
| whole | whole | −521.4152 | −496.2118 | −0.446 | C–O 1.15, C–O 1.16 | O–Li 2.09, C–Li 2.83 | 2.40 | 0.05 | yes |
| whole | whole | −521.4144 | −496.2118 | −0.446 | C–O 1.15, C–O 1.16 | O–Li 2.06, C–Li 2.89 | 2.63 | 0.08 | yes |
| whole | whole | −521.4098 | −496.2118 | −0.441 | C–O 1.15, C–O 1.17 | O–Li 2.08, C–Li 2.91 | 2.45 | 0.08 | yes |
| whole | whole | −521.3959 | −496.2118 | −0.427 | C–O 1.15, C–O 1.16 | O–Li 2.08, C–Li 2.90 | 2.47 | 0.06 | yes |
| whole | whole | −521.3924 | −496.2118 | −0.424 | C–O 1.15, C–O 1.16 | O–Li 2.09, C–Li 2.96 | 2.34 | 0.10 | yes |
| whole | whole | −521.3715 | −496.2118 | −0.403 | C–O 1.15, C–O 1.16 | O–Li 2.08, C–Li 3.00 | 2.54 | 0.07 | yes |
| whole | whole | −521.3525 | −496.2118 | −0.384 | C–O 1.15, C–O 1.17 | O–Li 2.07, C–Li 2.94 | 2.48 | 0.08 | yes |
| whole | whole | −521.2300 | −496.2118 | −0.261 | C–O 1.16, C–O 1.16 | C–Ga 3.59, O–Ga 3.67 | 2.78 | 0.03 | yes |

### CO

| Started | Ended | Energy (eV) | E_slab (eV) | Adsorption energy (eV) | Its bonds (Å) | Closest contacts (Å) | Height (Å) | Face's largest move (Å) | Counts |
| --- | --- | --- | --- | --- | --- | --- | --- | --- | --- |
| whole | whole | −512.6466 | −496.2118 | −0.395 | O–C 1.13 | C–Li 2.18, O–Li 3.29 | 2.30 | 0.13 | yes |
| whole | whole | −512.6420 | −496.2118 | −0.391 | O–C 1.13 | C–Li 2.20, O–Li 3.31 | 2.40 | 0.11 | yes |
| whole | whole | −512.6313 | −496.2118 | −0.380 | O–C 1.13 | C–Li 2.20, O–Li 3.32 | 2.27 | 0.13 | yes |
| whole | whole | −512.6271 | −496.2118 | −0.376 | O–C 1.13 | C–Li 2.21, O–Li 3.33 | 2.29 | 0.12 | yes |
| whole | whole | −512.6268 | −496.2118 | −0.376 | O–C 1.13 | C–Li 2.19, O–Li 3.31 | 2.31 | 0.12 | yes |
| whole | whole | −512.6218 | −496.2118 | −0.371 | O–C 1.13 | C–Li 2.17, O–Li 3.28 | 2.28 | 0.10 | yes |
| whole | whole | −512.6159 | −496.2118 | −0.365 | O–C 1.13 | C–Li 2.19, O–Li 3.31 | 2.28 | 0.13 | yes |
| whole | whole | −512.5691 | −496.2118 | −0.318 | O–C 1.13 | C–Li 2.20, O–Li 3.31 | 2.33 | 0.11 | yes |
| whole | whole | −512.5616 | −496.2118 | −0.310 | O–C 1.13 | C–Li 2.19, O–Li 3.29 | 2.29 | 0.13 | yes |
| whole | whole | −512.5546 | −496.2118 | −0.303 | O–C 1.13 | C–Li 2.20, O–Li 3.32 | 2.32 | 0.13 | yes |
| whole | whole | −512.4110 | −496.2118 | −0.160 | O–C 1.13 | O–Li 2.25, C–Li 2.88 | 2.31 | 0.06 | yes |
| whole | whole | −512.3362 | −496.2118 | −0.085 | O–C 1.13 | C–Ga 3.28, O–Li 3.64 | 2.82 | 0.02 | yes |
| whole | whole | −512.3216 | −496.2118 | −0.070 | O–C 1.13 | C–Li 2.94, O–Li 3.27 | 2.67 | 0.02 | yes |
| whole | whole | −512.3127 | −496.2118 | −0.061 | O–C 1.13 | C–Ga 3.42, O–Ga 3.71 | 2.88 | 0.02 | yes |

### NH₃

| Started | Ended | Energy (eV) | E_slab (eV) | Adsorption energy (eV) | Its bonds (Å) | Closest contacts (Å) | Height (Å) | Face's largest move (Å) | Counts |
| --- | --- | --- | --- | --- | --- | --- | --- | --- | --- |
| whole | whole | −517.7913 | −496.2118 | −0.803 | N–H 1.01, N–H 1.01, N–H 1.02 | N–Li 2.05, H–Li 2.52 | 2.08 | 0.26 | yes |
| whole | whole | −517.7256 | −496.2118 | −0.737 | N–H 1.01, N–H 1.01, N–H 1.02 | N–Li 2.05, H–Li 2.43 | 2.16 | 0.21 | yes |
| whole | whole | −517.7127 | −496.2118 | −0.724 | N–H 1.01, N–H 1.01, N–H 1.02 | N–Li 2.06, H–Li 2.39 | 2.04 | 0.22 | yes |
| whole | whole | −517.6910 | −496.2118 | −0.702 | N–H 1.01, N–H 1.01, N–H 1.01 | N–Li 2.05, H–Li 2.50 | 2.23 | 0.21 | yes |
| whole | whole | −517.6907 | −496.2118 | −0.702 | N–H 1.01, N–H 1.01, N–H 1.02 | N–Li 2.06, H–Li 2.42 | 2.06 | 0.23 | yes |
| whole | whole | −517.6904 | −496.2118 | −0.702 | N–H 1.01, N–H 1.01, N–H 1.01 | N–Li 2.05, H–Li 2.53 | 2.27 | 0.21 | yes |
| whole | whole | −517.6903 | −496.2118 | −0.702 | N–H 1.01, N–H 1.01, N–H 1.02 | N–Li 2.06, H–Li 2.45 | 2.17 | 0.20 | yes |
| whole | whole | −517.6870 | −496.2118 | −0.698 | N–H 1.01, N–H 1.01, N–H 1.01 | N–Li 2.06, H–Li 2.46 | 2.11 | 0.23 | yes |
| whole | whole | −517.6822 | −496.2118 | −0.694 | N–H 1.01, N–H 1.01, N–H 1.01 | N–Li 2.06, H–Li 2.46 | 2.22 | 0.22 | yes |
| whole | whole | −517.6814 | −496.2118 | −0.693 | N–H 1.01, N–H 1.01, N–H 1.01 | N–Li 2.05, H–Li 2.46 | 2.19 | 0.22 | yes |
| whole | whole | −517.6775 | −496.2118 | −0.689 | N–H 1.01, N–H 1.01, N–H 1.01 | N–Li 2.05, H–Li 2.51 | 2.28 | 0.20 | yes |
| whole | whole | −517.6593 | −496.2118 | −0.671 | N–H 1.01, N–H 1.01, N–H 1.01 | N–Li 2.06, H–Li 2.57 | 2.34 | 0.20 | yes |
| whole | whole | −517.3131 | −496.2118 | −0.325 | N–H 1.01, N–H 1.01, N–H 1.01 | H–Li 2.18, N–Li 2.29 | 1.91 | 0.04 | yes |
| whole | whole | −517.2579 | −496.2118 | −0.269 | N–H 1.01, N–H 1.01, N–H 1.01 | H–Li 2.25, N–Li 2.32 | 1.98 | 0.05 | yes |

For the most strongly bound try, NH₃, E = −517.7913 − (−496.2118) − (−20.7768) = −0.803 eV. The whole search took 14 minutes on a machine with 60 CPU cores.

## Result

| Molecule | PET-MAD (eV) | Closest contacts (Å) |
| --- | --- | --- |
| NH₃ | −0.80 | N–Li 2.05, H–Li 2.52 |
| H₂O | −0.73 | O–Li 1.95, H–Li 2.32 |
| CO₂ | −0.53 | O–Li 2.21, C–Li 2.90 |
| H₂O, split | −0.52 | H–Fe 1.51, O–P 1.86 |
| CO | −0.40 | C–Li 2.18, O–Li 3.29 |

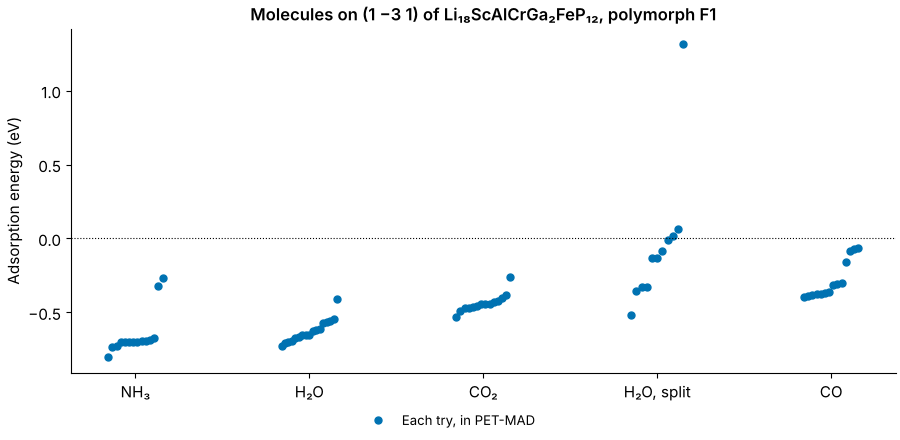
The adsorption energy at the end of each try that counts. Below zero the molecule is bound.

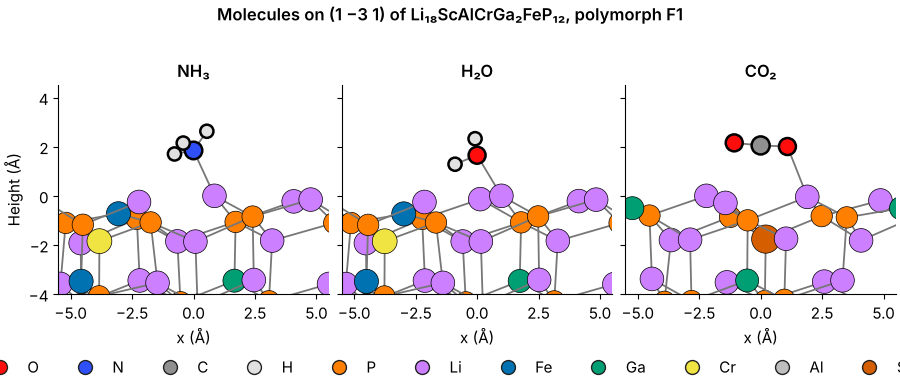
The geometries of the most strongly bound molecules in PET-MAD, seen along y, with a slice of the slab 7.2 Å deep. The molecule's atoms have heavy outlines and are drawn in front, and heights are from the face's outermost atom, which can lie outside the slice.

## Limits

These are static energies at 0 K for one molecule in each cell, with no zero-point energy or entropy. No barrier to splitting was calculated, and a search from random starts can miss the lowest site. Molecules with a spin, such as O₂, were left out, as PET-MAD has none. CO₂ was only started straight, and its lowest try stayed nearly so. Bent and bonded to the face, it might bind far more strongly. No try has a value in DFT, so these have no error bar.

## Warnings and later runs

These are from the report's output for this calculation, and apply here too.

PET-MAD usually overbinds CO₂. On other faces, DFT bound it more weakly in 95% of 257 checks, by a median of 0.15 eV, or 28%.
